# Inelastic neutron scattering: ZnSb12O19, polymorph S153

The nominal charges in ZnSb12O19 are Zn +2, Sb +3 and O -2.

The phonons here are calculated in the learned interatomic potential that was used for the structure search.

A neutron that creates a phonon loses that phonon's energy, so the scattering at each momentum transfer Q maps the spectrum. For one mode of angular frequency ω and eigenvector e, the strength is |Σ b·exp(−Q·U·Q/2)·(Q·e)/√m|²·(n + 1)·ħ/(2ω). Σ runs over the primitive cell's N atoms, b is the natural element's coherent scattering length in pymatgen's table, U the atom's mean square displacement, m its mass and n the mode's occupation. The dynamical matrix is taken at Q with the atoms' positions in its phases, so e already holds the phase factor through which the atoms interfere. S(Q, E) is the sum of the strengths in an energy bin, averaged over the directions of Q, and divided by N and by the bin's width. Modes under 0.1 THz are left out.

## Polymorph S153

The phonons are the learned potential's, from a supercell of 2368 atoms. In each of 40 shells of Q, 0.25 1/Å thick, 100 vectors were drawn at random. The table gives S(Q, E) in thousandths of fm² per meV and atom, averaged over ranges of Q in 1/Å. Empty rows are skipped. Below the optical modes the scattering comes from few of the vectors, and is the least sure. Warming fills the low modes, but its thermal factor also weakens every one-phonon line, so the warm spectrum can lie under the cold one at high energies.

| Energy (meV) | 20 K, Q 0 to 2 | 20 K, Q 2 to 4 | 20 K, Q 4 to 6 | 20 K, Q 6 to 8 | 20 K, Q 8 to 10 | 300 K, Q 2 to 10 |
| --- | --- | --- | --- | --- | --- | --- |
| 0.0 to 2.6 | 2.0 | 24.8 | 63.8 | 117.8 | 154.7 | 429.4 |
| 2.6 to 5.2 | 5.0 | 47.4 | 127.7 | 240.8 | 314.1 | 520.9 |
| 5.2 to 7.9 | 4.2 | 40.6 | 100.0 | 194.2 | 254.9 | 282.8 |
| 7.9 to 10.5 | 3.0 | 29.1 | 70.1 | 138.8 | 177.4 | 158.8 |
| 10.5 to 13.1 | 1.9 | 19.8 | 47.9 | 92.0 | 121.0 | 84.4 |
| 13.1 to 15.7 | 2.1 | 19.6 | 46.9 | 88.9 | 119.0 | 67.6 |
| 15.7 to 18.3 | 2.0 | 18.9 | 46.4 | 83.9 | 116.1 | 59.2 |
| 18.3 to 21.0 | 2.0 | 18.1 | 44.0 | 81.7 | 110.6 | 52.0 |
| 21.0 to 23.6 | 1.4 | 12.5 | 30.3 | 55.6 | 75.4 | 33.1 |
| 23.6 to 26.2 | 1.4 | 12.7 | 29.7 | 57.1 | 76.0 | 31.4 |
| 26.2 to 28.8 | 1.2 | 11.3 | 27.5 | 50.5 | 66.6 | 25.2 |
| 28.8 to 31.5 | 1.5 | 12.1 | 30.1 | 53.1 | 72.3 | 24.5 |
| 31.5 to 34.1 | 1.4 | 9.8 | 25.1 | 42.9 | 61.4 | 20.0 |
| 34.1 to 36.7 | 1.2 | 9.0 | 20.8 | 36.5 | 51.1 | 17.4 |
| 36.7 to 39.3 | 0.9 | 5.7 | 14.2 | 23.1 | 32.9 | 10.3 |
| 39.3 to 41.9 | 0.3 | 1.5 | 4.1 | 6.7 | 10.4 | 3.5 |
| 41.9 to 44.6 | 0.4 | 3.1 | 8.4 | 13.2 | 20.5 | 6.7 |
| 44.6 to 47.2 | 1.0 | 7.0 | 18.6 | 31.9 | 45.6 | 15.0 |
| 47.2 to 49.8 | 1.3 | 8.6 | 21.2 | 35.8 | 55.8 | 17.0 |
| 49.8 to 52.4 | 1.0 | 6.8 | 17.5 | 29.4 | 43.4 | 13.1 |
| 52.4 to 55.0 | 1.5 | 8.5 | 21.7 | 36.1 | 53.8 | 16.2 |
| 55.0 to 57.7 | 1.3 | 7.0 | 18.2 | 31.6 | 46.6 | 14.0 |
| 57.7 to 60.3 | 1.2 | 7.0 | 18.2 | 30.9 | 45.2 | 14.0 |
| 60.3 to 62.9 | 0.3 | 1.6 | 4.3 | 7.6 | 10.6 | 3.4 |
| 62.9 to 65.5 | 0.2 | 1.2 | 3.1 | 5.7 | 8.3 | 2.6 |
| 65.5 to 68.1 | 0.1 | 1.0 | 2.7 | 4.5 | 7.5 | 2.2 |
| 68.1 to 70.8 | 0.3 | 3.0 | 7.6 | 12.3 | 19.1 | 6.1 |
| 70.8 to 73.4 | 0.3 | 2.2 | 5.8 | 10.0 | 15.2 | 4.4 |
| 73.4 to 76.0 | 0.4 | 3.5 | 9.0 | 16.2 | 24.5 | 6.8 |
| 76.0 to 78.6 | 0.6 | 5.1 | 13.3 | 23.0 | 34.3 | 9.3 |
| 78.6 to 81.3 | 0.4 | 2.5 | 6.9 | 11.6 | 17.9 | 4.9 |
| 81.3 to 83.9 | 0.4 | 2.3 | 6.2 | 10.6 | 16.3 | 4.6 |
| 83.9 to 86.5 | 0.5 | 2.6 | 6.8 | 12.0 | 17.6 | 5.0 |
| 86.5 to 89.1 | 0.5 | 2.5 | 6.7 | 11.1 | 17.1 | 4.7 |
| 89.1 to 91.7 | 0.7 | 3.1 | 7.9 | 14.0 | 20.7 | 5.7 |
| 91.7 to 94.4 | 0.8 | 3.2 | 8.1 | 14.1 | 21.0 | 5.8 |
| 94.4 to 97.0 | 0.7 | 2.8 | 7.6 | 12.2 | 19.3 | 4.8 |
| 97.0 to 99.6 | 0.3 | 1.0 | 3.0 | 4.6 | 7.1 | 1.8 |
| 99.6 to 102.2 | 0.1 | 0.4 | 1.1 | 1.8 | 2.7 | 0.7 |

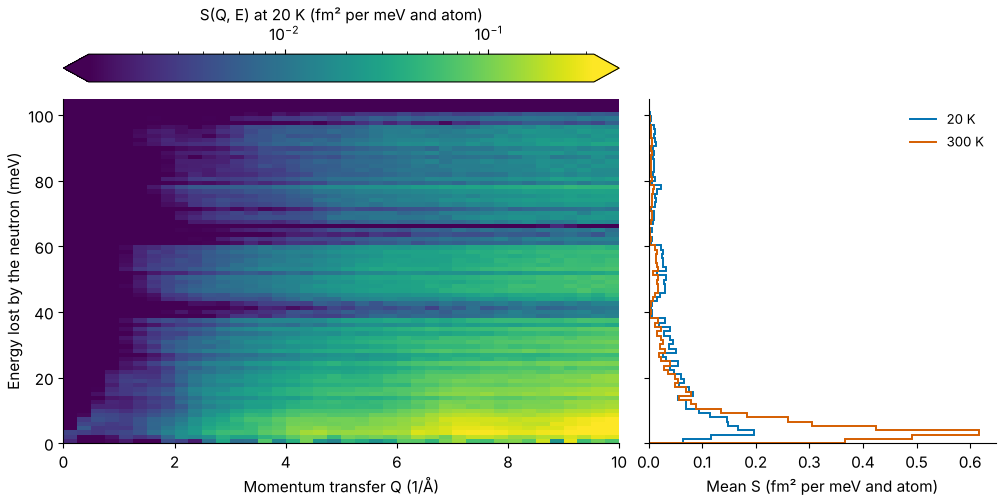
The coherent one-phonon scattering by a powder of S153 at 20 K (left, on a logarithmic scale), and its mean over Q from 2 to 10 1/Å at two temperatures (right). The speckle comes from sampling 100 vectors in each shell of Q.

These are the peaks of the mean spectrum at 20 K. A peak is a bin, 1.31 meV wide, that stands over three combined standard errors above the dip between it and any higher one. The search starts after the first bin that lies wholly above 0.1 THz, and at most the ten highest are listed.

| Energy (meV) | THz | S (fm² per meV and atom) | Standard error of S over ten batches of directions |
| --- | --- | --- | --- |
| 3.3 | 0.79 | 0.1976 | ±0.0035 |
| 15.1 | 3.64 | 0.0830 | ±0.0007 |
| 19.0 | 4.59 | 0.0661 | ±0.0004 |
| 24.2 | 5.86 | 0.0556 | ±0.0005 |
| 28.2 | 6.81 | 0.0505 | ±0.0005 |
| 30.8 | 7.45 | 0.0460 | ±0.0005 |
| 34.7 | 8.40 | 0.0395 | ±0.0006 |
| 47.8 | 11.57 | 0.0317 | ±0.0003 |
| 50.5 | 12.20 | 0.0321 | ±0.0004 |
| 53.1 | 12.83 | 0.0323 | ±0.0005 |

## Limits

As a test, six supercells were drawn from the harmonic phonons' own distribution of displacements, with zero-point motion. This is the rms force that the harmonic constants miss in them, as a share of the whole, at the first of 100, 300 and 600 K where it passes 40%. The test's supercell is smaller than the phonons', and has harmonic constants of its own. A large share need not shift an element's mean frequency much.

| T (K) | All atoms of S153 | O | Zn | Sb |
| --- | --- | --- | --- | --- |
| 600 | 41% | 41% | 68% | 37% |

The bars cover the sampling alone. Incoherent scattering, absorption, scattering by several phonons and the modes' widths are left out, as is which Q and E an instrument can reach. In S153 41% of the rms force at 600 K isn't harmonic, so its values at that temperature and above are rough. No separate long-range electric term is added to the phonons, so the splitting of longitudinal from transverse optical modes is missing at Γ and rough near it.
